# The orderings of Sr2Eu2MnMo12Pb7O36 on framework F2

The nominal charges in Sr2Eu2MnMo12Pb7O36 are Sr +2, Eu +2, Mn +2, Mo +4, Pb +2 and O -2. This lists ways in which its elements can be arranged on one framework, each relaxed, atoms and cell together. These energies come from a learned interatomic potential, not from DFT, and are for static structures at zero pressure.

Framework F2 was taken from state S6. In its cell of 60 atoms, Mn, Sr, Eu and Pb share sites, which gives 23760 arrangements. With the shared sites taken as alike it has space group P1, and 1 symmetry operations map the cell on itself. 628 distinct ones were relaxed. A lattice cluster expansion proposed most of them, by importance sampling, but every energy is the potential's own. In 193 the atoms left the framework as they relaxed.

The mean cell, in Å and degrees: a 8.523, b 8.803, c 12.660, α 72.2, β 91.6, γ 72.0
Its other atoms, in fractional coordinates:
Mo 0.645 0.201 0.440
Mo 0.166 0.541 0.030
Mo 0.398 0.099 0.529
Mo 0.879 0.796 0.980
Mo 0.628 0.921 0.444
Mo 0.157 0.192 0.011
Mo 0.417 0.732 0.548
Mo 0.856 0.447 0.967
Mo 0.652 0.554 0.463
Mo 0.162 0.824 0.035
Mo 0.405 0.451 0.552
Mo 0.863 0.161 0.972
O 0.701 0.271 0.296
O 0.329 0.416 0.154
O 0.282 0.066 0.674
O 0.723 0.906 0.821
O 0.745 0.306 0.056
O 0.240 0.345 0.490
O 0.276 0.008 0.959
O 0.811 0.981 0.504
O 0.557 0.195 0.592
O 0.973 0.314 0.867
O 0.453 0.153 0.366
O 0.046 0.023 0.101
O 0.703 0.942 0.296
O 0.345 0.070 0.148
O 0.328 0.716 0.692
O 0.683 0.580 0.845
O 0.756 0.958 0.047
O 0.243 0.988 0.486
O 0.287 0.687 0.950
O 0.803 0.664 0.501
O 0.560 0.857 0.605
O 0.984 0.972 0.902
O 0.484 0.794 0.388
O 0.038 0.674 0.130
O 0.751 0.598 0.310
O 0.317 0.741 0.175
O 0.334 0.384 0.694
O 0.676 0.238 0.860
O 0.749 0.643 0.039
O 0.238 0.670 0.485
O 0.273 0.355 0.957
O 0.805 0.316 0.499
O 0.594 0.500 0.628
O 0.982 0.622 0.902
O 0.494 0.459 0.403
O 0.047 0.358 0.095
The shared sites:
1 0.271 0.504 0.290
2 0.462 0.876 0.840
3 0.568 0.801 0.151
4 0.441 0.460 0.831
5 0.556 0.194 0.154
6 0.772 0.148 0.725
7 0.105 0.933 0.637
8 0.920 0.355 0.294
9 0.814 0.707 0.717
10 0.220 0.961 0.280
11 0.102 0.324 0.662
12 0.931 0.735 0.335

Each line gives the elements on the shared sites in that order, the space group before relaxing if it isn't P1, the number of arrangements that symmetry makes the same as this one, the relaxed volume in Å³/atom, and the energy in meV per atom above the lowest state of Sr2Eu2MnMo12Pb7O36 that the search found. These are the 100 lowest of the 628, in no order.

Sr Sr Pb Eu Eu Pb Pb Pb Pb Pb Mn Pb, ×1, 14.09, +26.7, left the framework
Pb Pb Sr Eu Eu Mn Pb Pb Sr Pb Pb Pb, ×1, 13.77, +20.6
Mn Pb Sr Eu Eu Pb Pb Pb Pb Pb Pb Sr, ×1, 13.70, +23.7
Mn Sr Eu Eu Pb Sr Pb Pb Pb Pb Pb Pb, ×1, 13.75, +25.2
Mn Pb Pb Eu Eu Sr Pb Sr Pb Pb Pb Pb, ×1, 13.76, +31.5
Mn Sr Sr Pb Eu Eu Pb Pb Pb Pb Pb Pb, ×1, 13.75, +21.1
Pb Sr Eu Pb Eu Mn Pb Pb Pb Sr Pb Pb, ×1, 13.78, +27.4
Mn Eu Sr Sr Eu Pb Pb Pb Pb Pb Pb Pb, ×1, 13.86, +17.9
Pb Sr Pb Eu Eu Mn Pb Pb Pb Pb Pb Sr, ×1, 13.75, +23.4
Eu Eu Pb Mn Pb Sr Pb Pb Sr Pb Pb Pb, ×1, 14.23, +29.7
Mn Sr Pb Eu Eu Pb Pb Pb Sr Pb Pb Pb, ×1, 13.74, +14.7
Sr Sr Pb Eu Eu Mn Pb Pb Pb Pb Pb Pb, ×1, 13.77, +15.4
Eu Sr Sr Eu Mn Pb Pb Pb Pb Pb Pb Pb, ×1, 13.89, +16.1
Mn Sr Sr Pb Eu Pb Pb Pb Eu Pb Pb Pb, ×1, 13.89, +28.9
Sr Pb Pb Eu Mn Sr Pb Pb Eu Pb Pb Pb, ×1, 14.35, +32.2
Pb Sr Eu Sr Eu Mn Pb Pb Pb Pb Pb Pb, ×1, 13.70, +15.7
Mn Pb Eu Pb Eu Pb Pb Pb Pb Sr Sr Pb, ×1, 13.81, +29.6
Mn Pb Eu Eu Sr Pb Pb Pb Sr Pb Pb Pb, ×1, 13.72, +23.6
Mn Sr Pb Eu Eu Sr Pb Pb Pb Pb Pb Pb, ×1, 13.72, +15.0
Sr Sr Pb Eu Eu Pb Pb Pb Pb Mn Pb Pb, ×1, 14.02, +28.8
Sr Pb Sr Eu Eu Pb Pb Mn Pb Pb Pb Pb, ×1, 14.05, +26.1
Sr Eu Pb Mn Eu Pb Pb Pb Sr Pb Pb Pb, ×1, 13.91, +28.0
Mn Sr Eu Eu Pb Pb Pb Pb Sr Pb Pb Pb, ×1, 13.75, +26.0
Pb Sr Sr Eu Mn Pb Pb Pb Eu Pb Pb Pb, ×1, 13.99, +27.4
Mn Eu Sr Pb Eu Pb Pb Pb Pb Sr Pb Pb, ×1, 13.92, +27.8
Eu Pb Eu Sr Mn Pb Pb Pb Sr Pb Pb Pb, ×1, 14.06, +32.6
Mn Pb Eu Sr Eu Pb Pb Pb Pb Sr Pb Pb, ×1, 13.77, +17.9
Pb Pb Sr Eu Eu Mn Pb Pb Pb Pb Pb Sr, ×1, 13.74, +26.4
Pb Sr Sr Eu Eu Pb Mn Pb Pb Pb Pb Pb, ×1, 13.71, +17.1
Mn Pb Sr Eu Eu Pb Pb Pb Sr Pb Pb Pb, ×1, 13.75, +14.9
Pb Sr Pb Eu Eu Pb Pb Pb Sr Pb Mn Pb, ×1, 14.07, +22.0, left the framework
Sr Pb Sr Eu Eu Mn Pb Pb Pb Pb Pb Pb, ×1, 13.78, +18.0
Pb Eu Sr Sr Eu Pb Pb Pb Pb Pb Mn Pb, ×1, 14.23, +30.0, left the framework
Pb Eu Pb Eu Sr Mn Pb Pb Sr Pb Pb Pb, ×1, 13.80, +24.4
Mn Sr Eu Pb Eu Pb Pb Pb Pb Sr Pb Pb, ×1, 13.78, +16.4
Sr Eu Sr Eu Pb Mn Pb Pb Pb Pb Pb Pb, ×1, 13.82, +25.2
Sr Eu Pb Eu Pb Mn Pb Pb Pb Sr Pb Pb, ×1, 13.86, +22.9, left the framework
Pb Sr Sr Eu Eu Pb Pb Pb Pb Pb Pb Mn, ×1, 13.76, +17.9
Pb Sr Pb Eu Eu Mn Pb Pb Sr Pb Pb Pb, ×1, 13.76, +18.8
Mn Sr Pb Eu Eu Pb Pb Pb Pb Pb Pb Sr, ×1, 13.71, +22.2
Eu Eu Sr Mn Sr Pb Pb Pb Pb Pb Pb Pb, ×1, 13.85, +32.3
Mn Sr Eu Sr Eu Pb Pb Pb Pb Pb Pb Pb, ×1, 13.71, +8.0
Sr Sr Pb Eu Mn Pb Pb Pb Pb Eu Pb Pb, ×1, 14.23, +29.0
Mn Sr Sr Pb Eu Pb Eu Pb Pb Pb Pb Pb, ×1, 13.87, +30.3
Sr Sr Pb Eu Eu Pb Pb Mn Pb Pb Pb Pb, ×1, 14.05, +24.9, left the framework
Pb Sr Pb Eu Eu Pb Pb Pb Sr Mn Pb Pb, ×1, 14.02, +30.5
Eu Sr Sr Mn Eu Pb Pb Pb Pb Pb Pb Pb, ×1, 13.86, +23.2
Pb Pb Sr Eu Eu Pb Pb Mn Sr Pb Pb Pb, ×1, 14.14, +27.9, left the framework
Mn Pb Sr Eu Eu Sr Pb Pb Pb Pb Pb Pb, ×1, 13.73, +14.8
Pb Sr Pb Eu Eu Sr Pb Pb Pb Pb Mn Pb, ×1, 14.07, +27.9, left the framework
Mn Pb Pb Eu Eu Sr Pb Pb Pb Sr Pb Pb, ×1, 13.77, +26.2
Mn Sr Pb Eu Eu Pb Pb Pb Pb Pb Sr Pb, ×1, 13.69, +16.5
Pb Sr Sr Eu Eu Pb Pb Mn Pb Pb Pb Pb, ×1, 14.03, +18.5, left the framework
Mn Sr Pb Eu Sr Pb Pb Pb Eu Pb Pb Pb, ×1, 13.82, +29.6
Sr Sr Eu Eu Mn Pb Pb Pb Pb Pb Pb Pb, ×1, 13.86, +10.1
Mn Sr Pb Sr Eu Pb Pb Pb Pb Eu Pb Pb, ×1, 13.89, +27.7
Mn Pb Eu Eu Sr Pb Pb Pb Pb Sr Pb Pb, ×1, 13.70, +24.1
Mn Pb Eu Sr Eu Pb Pb Pb Sr Pb Pb Pb, ×1, 13.79, +21.4
Mn Pb Sr Eu Eu Pb Pb Sr Pb Pb Pb Pb, ×1, 13.72, +21.4
Pb Sr Eu Eu Sr Mn Pb Pb Pb Pb Pb Pb, ×1, 13.77, +18.7
Sr Eu Sr Mn Eu Pb Pb Pb Pb Pb Pb Pb, ×1, 13.82, +19.9
Mn Sr Sr Pb Eu Pb Pb Eu Pb Pb Pb Pb, ×1, 13.91, +31.6
Mn Pb Sr Eu Eu Pb Sr Pb Pb Pb Pb Pb, ×1, 13.73, +19.1
Mn Sr Sr Pb Eu Pb Pb Pb Pb Eu Pb Pb, ×1, 13.90, +26.2
Sr Sr Pb Mn Eu Eu Pb Pb Pb Pb Pb Pb, ×1, 13.92, +31.9
Mn Eu Sr Eu Sr Pb Pb Pb Pb Pb Pb Pb, ×1, 13.80, +20.8
Mn Pb Pb Eu Eu Pb Sr Pb Pb Sr Pb Pb, ×1, 13.77, +29.9
Pb Mn Sr Eu Eu Pb Pb Pb Sr Pb Pb Pb, ×1, 14.03, +25.1
Pb Sr Eu Mn Eu Pb Pb Pb Sr Pb Pb Pb, ×1, 13.87, +23.3
Sr Sr Pb Eu Eu Pb Pb Pb Pb Pb Pb Mn, ×1, 13.83, +30.3
Mn Sr Pb Eu Eu Pb Pb Pb Pb Sr Pb Pb, ×1, 13.75, +13.8
Mn Sr Sr Eu Eu Pb Pb Pb Pb Pb Pb Pb, ×1, 13.69, +2.7
Mn Sr Pb Sr Eu Pb Pb Eu Pb Pb Pb Pb, ×1, 13.94, +31.7
Mn Eu Pb Sr Eu Pb Pb Pb Sr Pb Pb Pb, ×1, 13.88, +31.7
Mn Sr Sr Pb Eu Pb Pb Pb Pb Pb Eu Pb, ×1, 13.85, +28.6
Sr Sr Mn Eu Eu Pb Pb Pb Pb Pb Pb Pb, ×1, 13.99, +17.7
Pb Sr Sr Eu Eu Pb Pb Pb Pb Mn Pb Pb, ×1, 13.91, +22.7
Mn Pb Pb Pb Eu Sr Pb Pb Sr Eu Pb Pb, ×1, 14.48, +31.9
Mn Sr Pb Eu Eu Pb Pb Sr Pb Pb Pb Pb, ×1, 13.75, +20.2
Mn Pb Sr Sr Eu Pb Pb Pb Pb Pb Eu Pb, ×1, 13.85, +29.7
Mn Sr Eu Eu Sr Pb Pb Pb Pb Pb Pb Pb, ×1, 13.67, +11.0
Pb Sr Sr Eu Eu Pb Pb Pb Mn Pb Pb Pb, ×1, 13.94, +22.2
Mn Pb Pb Pb Eu Sr Pb Pb Eu Sr Pb Pb, ×1, 14.47, +31.6
Mn Pb Sr Sr Eu Pb Pb Pb Pb Eu Pb Pb, ×1, 13.97, +26.0
Mn Pb Pb Eu Eu Sr Pb Pb Sr Pb Pb Pb, ×1, 13.80, +26.7
Mn Sr Sr Eu Pb Eu Pb Pb Pb Pb Pb Pb, ×1, 13.74, +25.9
Mn Pb Sr Eu Eu Pb Pb Pb Pb Pb Sr Pb, ×1, 13.69, +16.6
Mn Sr Eu Pb Eu Sr Pb Pb Pb Pb Pb Pb, ×1, 13.77, +19.4
Mn Sr Eu Pb Eu Pb Pb Pb Sr Pb Pb Pb, ×1, 13.77, +20.7
Eu Sr Eu Pb Mn Pb Pb Pb Pb Sr Pb Pb, ×1, 14.05, +28.3
Pb Sr Sr Eu Eu Pb Pb Pb Pb Pb Mn Pb, ×1, 14.03, +16.9, left the framework
Sr Mn Sr Eu Eu Pb Pb Pb Pb Pb Pb Pb, ×1, 14.01, +22.9
Mn Pb Sr Eu Eu Pb Pb Pb Pb Sr Pb Pb, ×1, 13.73, +14.6
Pb Sr Sr Eu Eu Mn Pb Pb Pb Pb Pb Pb, ×1, 13.73, +8.3
Sr Eu Sr Eu Mn Pb Pb Pb Pb Pb Pb Pb, ×1, 14.01, +25.5
Pb Sr Pb Eu Eu Mn Pb Pb Pb Sr Pb Pb, ×1, 13.76, +21.3
Sr Pb Pb Mn Eu Eu Pb Pb Pb Sr Pb Pb, ×1, 14.30, +30.6
Pb Eu Sr Sr Eu Pb Pb Pb Pb Pb Pb Mn, ×1, 13.91, +30.7
Sr Eu Sr Eu Pb Pb Mn Pb Pb Pb Pb Pb, ×1, 13.84, +31.2
Mn Sr Pb Eu Eu Pb Sr Pb Pb Pb Pb Pb, ×1, 13.71, +19.6

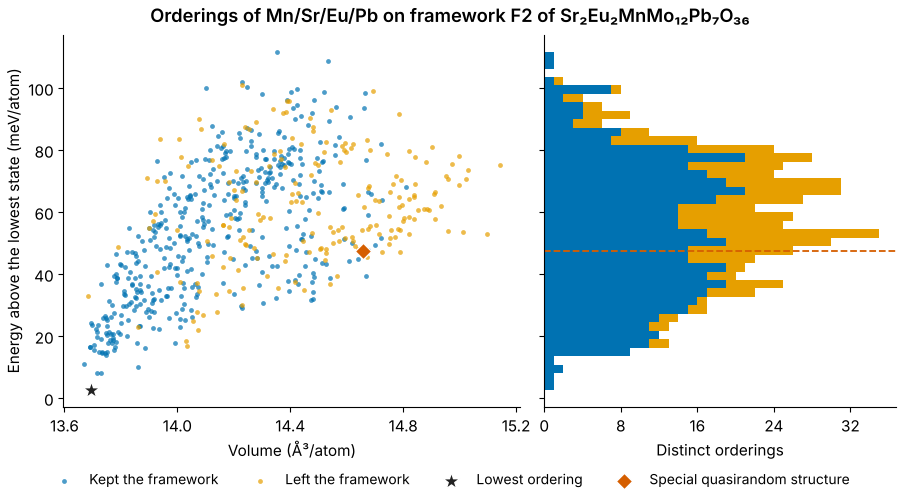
A sample of 628 orderings of Mn/Sr/Eu/Pb in the 60-atom cell of framework F2, weighted towards low energies, lies from +2.7 to +111.8 meV/atom once relaxed. The special quasirandom structure lies at +47.3. In 193 the atoms left the framework.
